# The orderings of BaEuZnBr6 on framework F3

The nominal charges in BaEuZnBr6 are Ba +2, Eu +2, Zn +2 and Br -1. This lists ways in which its elements can be arranged on one framework, each relaxed, atoms and cell together. These energies come from a learned interatomic potential, not from DFT, and are for static structures at zero pressure.

Framework F3 was taken from state S262. In its cell of 36 atoms, Ba and Eu share sites, which gives 70 arrangements. With the shared sites taken as alike it has space group Cm, and 2 symmetry operations map the cell on itself. Symmetry leaves 38 distinct ones, and all were relaxed.

The mean cell, in Å and degrees: a 7.473, b 7.473, c 20.777, α 94.7, β 94.8, γ 90.3
Its other atoms, in fractional coordinates:
Zn 0.186 0.971 0.292
Zn 0.594 0.370 0.225
Zn 0.349 0.131 0.575
Zn 0.848 0.631 0.575
Br 0.093 0.264 0.331
Br 0.040 0.821 0.652
Br 0.165 0.944 0.824
Br 0.688 0.077 0.186
Br 0.505 0.286 0.498
Br 0.205 0.981 0.005
Br 0.981 0.768 0.336
Br 0.651 0.431 0.823
Br 0.301 0.463 0.185
Br 0.195 0.322 0.652
Br 0.656 0.787 0.498
Br 0.706 0.974 0.005
Br 0.002 0.437 0.498
Br 0.699 0.475 0.003
Br 0.197 0.482 0.005
Br 0.156 0.941 0.498
Br 0.694 0.475 0.652
Br 0.167 0.945 0.176
Br 0.667 0.929 0.825
Br 0.617 0.399 0.341
Br 0.480 0.880 0.332
Br 0.151 0.446 0.825
Br 0.540 0.976 0.652
Br 0.798 0.572 0.180
The shared sites:
1 0.887 0.167 0.735
2 0.972 0.249 0.095
3 0.309 0.593 0.418
4 0.473 0.749 0.095
5 0.387 0.668 0.735
6 0.810 0.094 0.418
7 0.930 0.708 0.915
8 0.430 0.208 0.914

Each line gives the elements on the shared sites in that order, the space group before relaxing if it isn't P1, the number of arrangements that symmetry makes the same as this one, the relaxed volume in Å³/atom, and the energy in meV per atom above the lowest state of BaEuZnBr6 that the search found. 

Ba Eu Ba Ba Ba Eu Eu Eu, ×2, 32.02, +3.6
Eu Eu Ba Ba Eu Ba Eu Ba, ×2, 32.02, +5.9
Ba Eu Eu Ba Eu Ba Eu Ba, ×2, 31.99, +4.6
Eu Eu Ba Ba Eu Eu Ba Ba, ×2, 31.97, +5.0
Ba Eu Eu Ba Eu Eu Ba Ba, ×2, 31.95, +4.0
Ba Ba Ba Ba Eu Eu Eu Eu, ×2, 32.00, +3.3
Ba Eu Eu Eu Eu Ba Ba Ba, ×2, 31.99, +5.0
Ba Ba Ba Eu Eu Ba Eu Eu, ×2, 32.05, +4.8
Ba Eu Ba Eu Ba Eu Ba Eu, ×2, 32.02, +4.0
Eu Eu Ba Eu Eu Ba Ba Ba, Cm, ×1, 32.00, +6.9
Ba Ba Ba Eu Eu Eu Ba Eu, ×2, 31.98, +4.0
Ba Eu Ba Eu Ba Ba Eu Eu, Cm, ×1, 32.06, +4.6
Ba Eu Ba Eu Ba Eu Eu Ba, ×2, 32.04, +4.1
Ba Ba Ba Eu Eu Eu Eu Ba, ×2, 31.99, +4.2
Ba Eu Eu Ba Eu Ba Ba Eu, ×2, 31.98, +4.5
Ba Ba Eu Ba Ba Eu Eu Eu, Cm, ×1, 31.98, +3.6
Eu Eu Ba Ba Eu Ba Ba Eu, ×2, 32.00, +5.7
Eu Ba Eu Ba Eu Eu Ba Ba, Cm, ×1, 31.93, +4.2
Eu Ba Ba Eu Eu Eu Ba Ba, ×2, 31.96, +5.2
Ba Ba Eu Eu Eu Eu Ba Ba, ×2, 31.94, +4.2
Ba Eu Eu Eu Ba Eu Ba Ba, Cm, ×1, 31.96, +3.9
Ba Ba Ba Eu Ba Eu Eu Eu, ×2, 32.03, +3.8
Ba Eu Ba Eu Eu Ba Ba Eu, ×2, 32.02, +5.5
Ba Ba Eu Eu Eu Ba Eu Ba, ×2, 32.01, +4.6
Ba Eu Ba Ba Eu Eu Ba Eu, ×2, 31.98, +3.7
Ba Ba Eu Ba Eu Eu Eu Ba, ×2, 31.97, +3.8
Eu Ba Ba Ba Eu Eu Eu Ba, ×2, 31.98, +4.4
Ba Eu Ba Ba Eu Ba Eu Eu, ×2, 32.04, +4.7
Ba Eu Eu Ba Ba Eu Eu Ba, ×2, 31.99, +3.8
Eu Ba Ba Ba Eu Eu Ba Eu, ×2, 31.96, +4.2
Ba Ba Eu Ba Eu Eu Ba Eu, ×2, 31.95, +3.7
Ba Eu Ba Ba Eu Eu Eu Ba, ×2, 32.00, +3.9
Eu Ba Ba Ba Eu Ba Eu Eu, Cm, ×1, 32.02, +4.6
Ba Eu Eu Ba Ba Eu Ba Eu, ×2, 31.96, +3.7
Ba Ba Eu Ba Eu Ba Eu Eu, ×2, 32.01, +3.9
Ba Eu Ba Eu Eu Eu Ba Ba, ×2, 32.00, +4.5
Ba Ba Eu Eu Eu Ba Ba Eu, ×2, 31.97, +4.4
Ba Eu Ba Eu Eu Ba Eu Ba, ×2, 32.05, +5.7

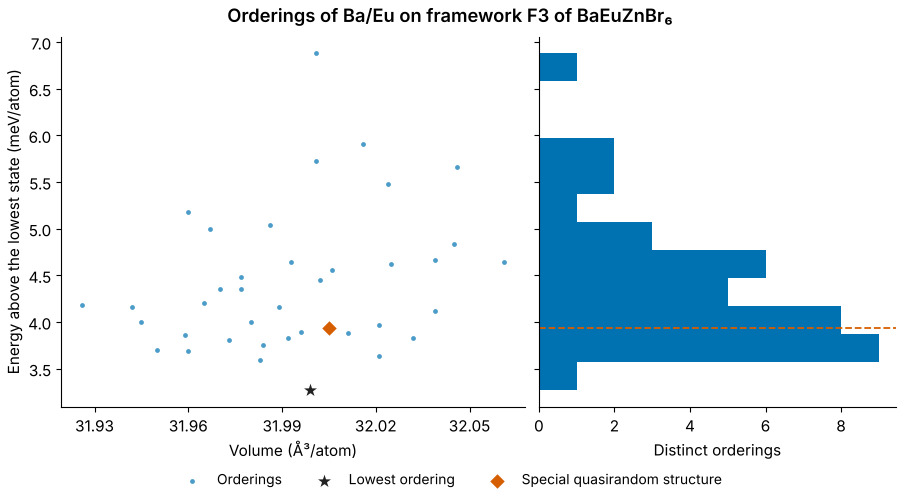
The 38 distinct orderings of Ba/Eu in the 36-atom cell of framework F3 lie from +3.3 to +6.9 meV/atom once relaxed. The special quasirandom structure lies at +3.9. The mean over all arrangements is +4.4.
